# Inelastic neutron scattering: K2Na2Ca10Ag3HgCl28, polymorph F1

The nominal charges in K2Na2Ca10Ag3HgCl28 are K +1, Na +1, Ca +2, Ag +1, Hg +1 and Cl -1.

The phonons here are calculated in the learned interatomic potential that was used for the structure search.

A neutron that creates a phonon loses that phonon's energy, so the scattering at each momentum transfer Q maps the spectrum. For one mode of angular frequency ω and eigenvector e, the strength is |Σ b·exp(−Q·U·Q/2)·(Q·e)/√m|²·(n + 1)·ħ/(2ω). Σ runs over the primitive cell's N atoms, b is the natural element's coherent scattering length in pymatgen's table, U the atom's mean square displacement, m its mass and n the mode's occupation. The dynamical matrix is taken at Q with the atoms' positions in its phases, so e already holds the phase factor through which the atoms interfere. S(Q, E) is the sum of the strengths in an energy bin, averaged over the directions of Q, and divided by N and by the bin's width. Modes under 0.1 THz are left out.

Polymorph F1's values are those of ordering F1-1 (P1, 46 atoms) alone. It stands for 100% of the weight at 300 K, which is its own and that of any other orderings that weren't calculated and are assigned to it. It is periodic, so disorder among the sites isn't included.

## Polymorph F1

The phonons are the learned potential's, from a supercell of 1656 atoms. In each of 40 shells of Q, 0.25 1/Å thick, 100 vectors were drawn at random. The table gives S(Q, E) in thousandths of fm² per meV and atom, averaged over ranges of Q in 1/Å. Empty rows are skipped. Below the optical modes the scattering comes from few of the vectors, and is the least sure. Warming fills the low modes, but its thermal factor also weakens every one-phonon line, so the warm spectrum can lie under the cold one at high energies.

| Energy (meV) | 20 K, Q 0 to 2 | 20 K, Q 2 to 4 | 20 K, Q 4 to 6 | 20 K, Q 6 to 8 | 20 K, Q 8 to 10 | 300 K, Q 2 to 10 |
| --- | --- | --- | --- | --- | --- | --- |
| 0.0 to 1.0 | 0.3 | 4.2 | 18.8 | 27.9 | 89.8 | 132.5 |
| 1.0 to 2.0 | 0.6 | 25.5 | 43.1 | 182.5 | 160.1 | 395.8 |
| 2.0 to 3.0 | 2.2 | 49.2 | 116.2 | 261.6 | 397.0 | 606.7 |
| 3.0 to 4.0 | 8.8 | 126.7 | 277.1 | 593.4 | 902.5 | 957.1 |
| 4.0 to 5.0 | 7.7 | 116.3 | 271.3 | 495.2 | 766.6 | 815.5 |
| 5.0 to 6.0 | 9.0 | 131.7 | 295.6 | 542.5 | 788.2 | 792.6 |
| 6.0 to 7.0 | 10.6 | 127.6 | 300.6 | 565.5 | 768.5 | 712.8 |
| 7.0 to 8.0 | 13.6 | 142.1 | 343.9 | 605.7 | 863.1 | 711.5 |
| 8.0 to 9.0 | 14.8 | 147.5 | 349.4 | 607.9 | 849.7 | 651.8 |
| 9.0 to 10.1 | 16.4 | 148.3 | 363.0 | 640.2 | 932.9 | 633.8 |
| 10.1 to 11.1 | 14.9 | 136.8 | 340.2 | 604.9 | 816.0 | 549.6 |
| 11.1 to 12.1 | 14.2 | 114.4 | 294.5 | 498.7 | 729.7 | 444.9 |
| 12.1 to 13.1 | 12.6 | 106.4 | 264.9 | 451.8 | 645.6 | 385.7 |
| 13.1 to 14.1 | 12.6 | 98.4 | 261.5 | 444.7 | 647.1 | 360.1 |
| 14.1 to 15.1 | 11.2 | 89.7 | 221.9 | 387.3 | 562.3 | 295.3 |
| 15.1 to 16.1 | 9.1 | 69.2 | 178.5 | 312.8 | 440.4 | 227.2 |
| 16.1 to 17.1 | 9.5 | 70.1 | 179.5 | 312.1 | 451.7 | 223.3 |
| 17.1 to 18.1 | 11.0 | 75.7 | 197.3 | 340.5 | 479.0 | 232.5 |
| 18.1 to 19.1 | 10.4 | 68.6 | 172.8 | 303.4 | 441.6 | 199.9 |
| 19.1 to 20.1 | 11.1 | 67.5 | 169.4 | 295.4 | 421.2 | 189.3 |
| 20.1 to 21.1 | 10.7 | 62.9 | 167.9 | 282.8 | 421.1 | 182.4 |
| 21.1 to 22.1 | 11.9 | 71.8 | 192.0 | 329.0 | 462.7 | 205.5 |
| 22.1 to 23.1 | 9.6 | 59.7 | 158.5 | 283.9 | 386.3 | 168.2 |
| 23.1 to 24.1 | 8.2 | 51.8 | 130.0 | 227.6 | 350.4 | 139.2 |
| 24.1 to 25.1 | 6.2 | 36.1 | 92.9 | 156.7 | 233.0 | 94.1 |
| 25.1 to 26.1 | 5.8 | 32.9 | 84.1 | 154.4 | 217.7 | 87.3 |
| 26.1 to 27.1 | 6.5 | 34.0 | 91.1 | 164.2 | 225.8 | 91.2 |
| 27.1 to 28.1 | 8.2 | 38.8 | 104.1 | 175.8 | 257.9 | 100.2 |
| 28.1 to 29.2 | 4.3 | 18.2 | 51.8 | 87.2 | 132.2 | 47.9 |
| 29.2 to 30.2 | 3.2 | 15.9 | 36.9 | 69.2 | 96.3 | 37.1 |
| 30.2 to 31.2 | 3.8 | 17.4 | 48.1 | 76.3 | 115.3 | 42.9 |
| 31.2 to 32.2 | 6.0 | 30.5 | 77.3 | 136.2 | 206.4 | 71.6 |
| 32.2 to 33.2 | 4.9 | 21.9 | 56.3 | 99.8 | 152.9 | 51.9 |
| 33.2 to 34.2 | 3.0 | 13.5 | 33.1 | 64.7 | 93.6 | 31.8 |
| 34.2 to 35.2 | 2.2 | 11.3 | 28.6 | 49.0 | 73.3 | 25.3 |
| 35.2 to 36.2 | 1.8 | 8.7 | 22.0 | 39.7 | 58.3 | 19.7 |
| 36.2 to 37.2 | 1.0 | 4.1 | 10.6 | 23.9 | 29.3 | 10.1 |
| 37.2 to 38.2 | 0.6 | 2.5 | 8.0 | 16.0 | 25.7 | 7.4 |
| 38.2 to 39.2 | 0.2 | 0.8 | 1.2 | 4.3 | 5.3 | 1.6 |

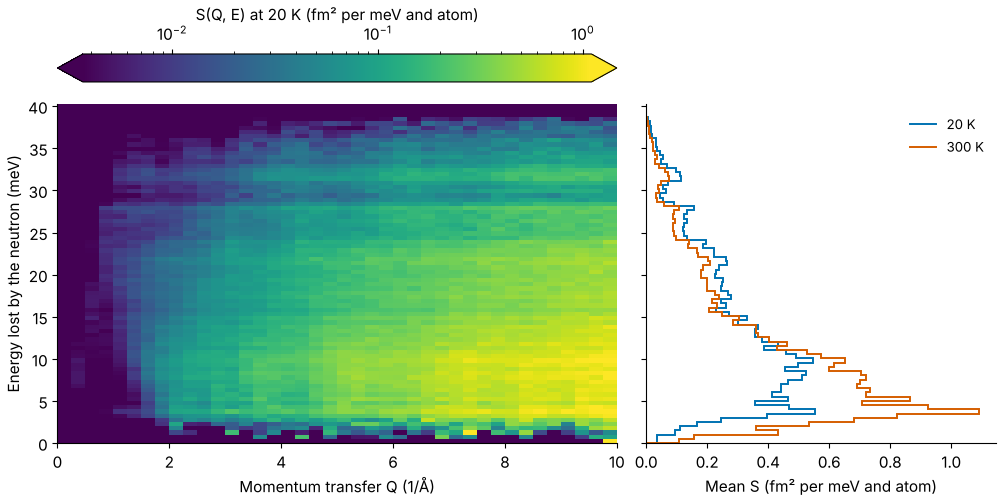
The coherent one-phonon scattering by a powder of F1 at 20 K (left, on a logarithmic scale), and its mean over Q from 2 to 10 1/Å at two temperatures (right). The speckle comes from sampling 100 vectors in each shell of Q.

These are the peaks of the mean spectrum at 20 K. A peak is a bin, 0.50 meV wide, that stands over three combined standard errors above the dip between it and any higher one. The search starts after the first bin that lies wholly above 0.1 THz, and at most the ten highest are listed.

| Energy (meV) | THz | S (fm² per meV and atom) | Standard error of S over ten batches of directions |
| --- | --- | --- | --- |
| 3.8 | 0.91 | 0.5527 | ±0.0155 |
| 5.3 | 1.28 | 0.4658 | ±0.0098 |
| 8.3 | 2.01 | 0.5224 | ±0.0057 |
| 9.8 | 2.37 | 0.5462 | ±0.0126 |
| 11.8 | 2.86 | 0.4316 | ±0.0059 |
| 14.8 | 3.59 | 0.3307 | ±0.0049 |
| 17.3 | 4.19 | 0.2785 | ±0.0044 |
| 21.4 | 5.17 | 0.2651 | ±0.0046 |
| 27.9 | 6.75 | 0.1555 | ±0.0033 |
| 31.4 | 7.60 | 0.1130 | ±0.0015 |

## Limits

As a test, six supercells were drawn from the harmonic phonons' own distribution of displacements, with zero-point motion. This is the rms force that the harmonic constants miss in them, as a share of the whole, at the first of 100, 300 and 600 K where it passes 40%. The test's supercell is smaller than the phonons', and has harmonic constants of its own. A large share need not shift an element's mean frequency much.

| T (K) | All atoms of F1 | Na | Cl | K | Ca | Ag | Hg |
| --- | --- | --- | --- | --- | --- | --- | --- |
| 300 | 37% | 47% | 37% | 46% | 29% | 53% | 61% |
| 600 | 55% | 75% | 54% | 56% | 40% | 73% | 59% |

The bars cover the sampling alone. Incoherent scattering, absorption, scattering by several phonons and the modes' widths are left out, as is which Q and E an instrument can reach. In F1 55% of the rms force at 600 K isn't harmonic, so its values at that temperature and above are rough. For Hg in F1 61% of the rms force isn't harmonic at 300 K, so that element's motion is rough from there. No separate long-range electric term is added to the phonons, so the splitting of longitudinal from transverse optical modes is missing at Γ and rough near it. Neutrons are strongly absorbed by natural Hg, and that absorption is left out. The potential has no spins, and magnetic scattering is left out.
